# The search for the structures of Na4MnSiPt2Pb4CSeF36

The nominal charges in Na4MnSiPt2Pb4CSeF36 are Na +1, Mn +4, Si +4, Pt +4, Pb +2, C +4, Se +4 and F -1. A search relaxed 36538 starts, in cells of up to 50 atoms, and found 4082 distinct states, numbered from the lowest. These energies come from a learned interatomic potential, not from DFT, and are for static structures at zero pressure. They are in meV per atom above the lowest state. A structure is given by its space group, its conventional cell in Å and degrees, and one atom of each site, with its Wyckoff position and fractional coordinates. Wave vectors and meshes refer to the primitive cell that was calculated, which isn't always the one printed. An atom's neighbours are those within 1.2 times the distance of its nearest, with each distance scaled by the two atoms' covalent radii, and any within the sum of those radii.

## The course of the search

Of the states, 76 lie within 5 meV/atom of the lowest, 420 within 10, 2012 within 25, 2813 within 50 and 3157 within 100. After the first search, 3 more lineages each began from starts of their own, and then all were merged. Before the merger the first search ended at 0.0 meV/atom, and the others at +3.9, +4.9 and +3.2. No start reached the lowest state directly: it came from changing or reordering another, so a lower state may well exist. Within 50 meV/atom of it, starts reached 2767 states, 2059 of them only once and 178 twice. By the Chao1 estimate about 11836 more in that range were missed.

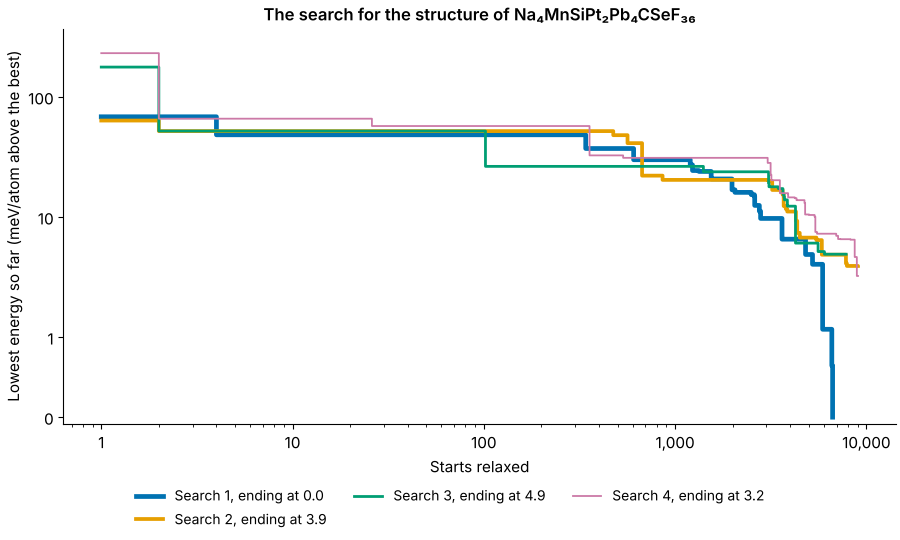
The lowest energy against the number of starts in 4 independent searches, which ended at 0.0, 3.9, 4.9 and 3.2 meV/atom above the lowest state. The first search's last step came from reordering its atoms. They were then merged, and 3,960 more starts, not shown, found nothing lower. The energy axis is linear up to 1 meV/atom and logarithmic above.

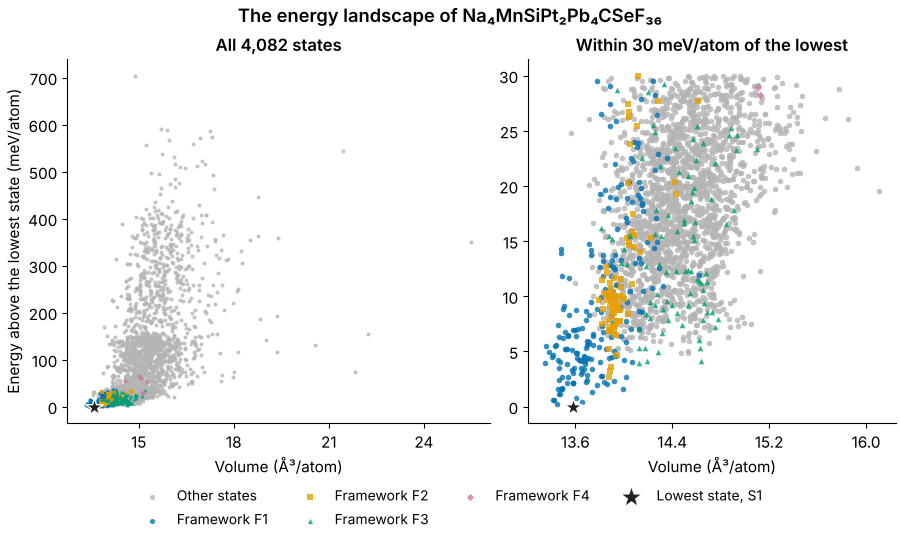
The energy and volume of the 4,082 states that the search relaxed fully, of which 2,381 lie within 30 meV/atom of the lowest. The lowest, S1, has space group P1 and 13.58 Å³/atom. Only the lower starts were followed to the end, so high states are under-counted. A framework's colour marks any state that loosely matches its geometry, in a cell of any size.

## The low-lying structures

S1, with 50 atoms in the cell that was calculated:
P1; a 7.821, b 9.826, c 10.613, α 110.4, β 104.6, γ 105.7
Na 0.026 0.929 0.813
Na 0.718 0.858 0.122
Na 0.563 0.736 0.364
Na 0.481 0.149 0.549
Mn 0.880 0.084 0.528
Si 0.664 0.528 0.601
Pt 0.402 0.408 0.000
Pt 0.248 0.879 0.116
Pb 0.866 0.427 0.939
Pb 0.185 0.474 0.674
Pb 0.742 0.305 0.287
Pb 0.154 0.249 0.218
C 0.127 0.731 0.432
Se 0.576 0.008 0.863
F 0.296 0.028 0.311
F 0.858 0.492 0.572
F 0.445 0.480 0.204
F 0.550 0.841 0.902
F 0.843 0.114 0.178
F 0.752 0.166 0.423
F 0.650 0.984 0.526
F 0.126 0.713 0.549
F 0.607 0.595 0.034
F 0.807 0.688 0.753
F 0.319 0.960 0.805
F 0.440 0.051 0.114
F 0.670 0.628 0.502
F 0.830 0.915 0.364
F 0.246 0.674 0.384
F 0.444 0.810 0.186
F 0.975 0.367 0.125
F 0.603 0.331 0.036
F 0.931 0.261 0.691
F 0.518 0.877 0.690
F 0.075 0.400 0.417
F 0.655 0.416 0.692
F 0.206 0.489 0.965
F 0.053 0.952 0.049
F 0.052 0.715 0.121
F 0.205 0.219 0.971
F 0.952 0.653 0.331
F 0.825 0.036 0.881
F 0.519 0.356 0.445
F 0.106 0.195 0.524
F 0.605 0.159 0.779
F 0.186 0.737 0.917
F 0.358 0.340 0.798
F 0.992 0.005 0.633
F 0.465 0.549 0.620
F 0.186 0.881 0.464
Na has 5 or 6 F at 2.22–2.66 Å; Mn has 6 F at 1.76–1.84 Å; Si has 6 F at 1.64–1.71 Å; Pt has 6 F at 1.92–1.94 Å; Pb has 5 to 7 F at 2.28–2.73 Å (uncounted ones from 2.82); Se has 5 F at 1.69–1.98 Å; C has 4 F at 1.31–1.32 Å.
Volume 13.58 Å³/atom. Energy 0.0 meV/atom.
By those neighbours, the Na polyhedra share corners and edges with one another and form isolated groups; no two Mn share an anion; no two Si share an anion; no two Pt share an anion; the Pb polyhedra share corners and edges with one another and form isolated groups; no two Se share an anion; no two C share an anion. All the bonds between cations and anions together form a three-dimensional network.

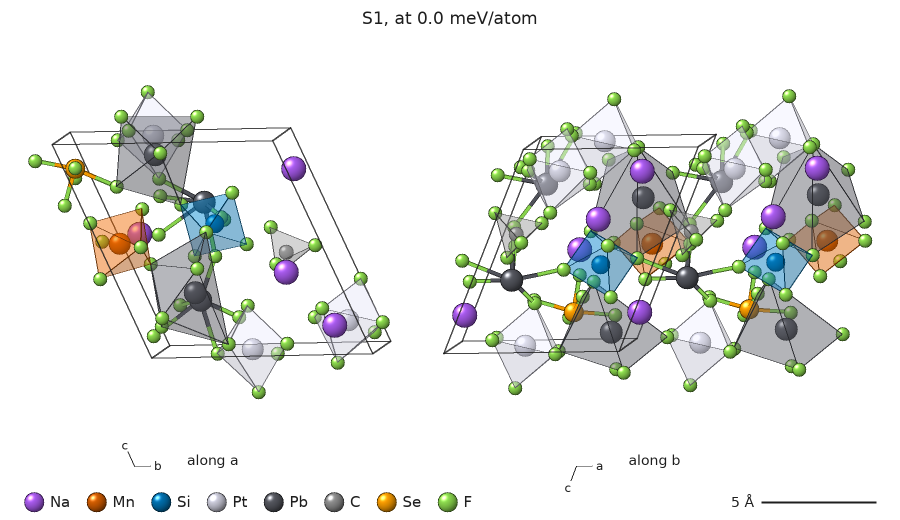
S1, at 0.0 meV/atom, seen along a (left) and along b (right), with its conventional cell outlined. Polyhedra are drawn round Mn, Si, Pt, Pb and C where four to nine neighbours enclose it, and the bonds of Na are left out.

S2, with 50 atoms in the cell that was calculated:
P1; a 7.691, b 9.897, c 10.587, α 110.3, β 104.2, γ 106.0
Na 0.025 0.934 0.824
Na 0.731 0.854 0.123
Na 0.567 0.724 0.353
Na 0.467 0.151 0.556
Mn 0.399 0.412 0.015
Si 0.666 0.530 0.605
Pt 0.887 0.084 0.535
Pt 0.241 0.880 0.124
Pb 0.863 0.427 0.950
Pb 0.192 0.482 0.686
Pb 0.741 0.307 0.287
Pb 0.155 0.245 0.222
C 0.137 0.723 0.436
Se 0.577 0.012 0.873
F 0.282 0.033 0.314
F 0.859 0.491 0.575
F 0.431 0.467 0.205
F 0.558 0.848 0.914
F 0.839 0.111 0.189
F 0.742 0.172 0.431
F 0.635 0.969 0.524
F 0.143 0.709 0.555
F 0.592 0.599 0.070
F 0.652 0.419 0.697
F 0.315 0.950 0.809
F 0.451 0.825 0.199
F 0.814 0.689 0.756
F 0.839 0.906 0.361
F 0.250 0.661 0.382
F 0.048 0.714 0.133
F 0.962 0.364 0.136
F 0.592 0.339 0.040
F 0.938 0.268 0.710
F 0.533 0.883 0.703
F 0.077 0.394 0.423
F 0.513 0.360 0.451
F 0.212 0.488 0.991
F 0.426 0.053 0.117
F 0.034 0.941 0.051
F 0.221 0.226 0.973
F 0.956 0.647 0.341
F 0.836 0.054 0.899
F 0.674 0.628 0.506
F 0.141 0.206 0.543
F 0.598 0.159 0.785
F 0.188 0.733 0.930
F 0.371 0.365 0.830
F 0.014 0.995 0.640
F 0.467 0.559 0.629
F 0.199 0.871 0.464
Na has 6 or 7 F at 2.22–2.69 Å (uncounted ones from 2.76); Mn has 6 F at 1.79–1.82 Å; Si has 6 F at 1.64–1.71 Å; Pt has 6 F at 1.90–1.96 Å; Pb has 6 F at 2.27–2.76 Å (uncounted ones from 2.75); Se has 5 F at 1.68–1.97 Å; C has 4 F at 1.31–1.32 Å.
Volume 13.45 Å³/atom. Energy +0.2 meV/atom.
By those neighbours, the Na polyhedra share corners and edges with one another and form isolated groups; no two Mn share an anion; no two Si share an anion; no two Pt share an anion; the Pb polyhedra share corners, edges and faces with one another and form isolated groups; no two Se share an anion; no two C share an anion. All the bonds between cations and anions together form a three-dimensional network.

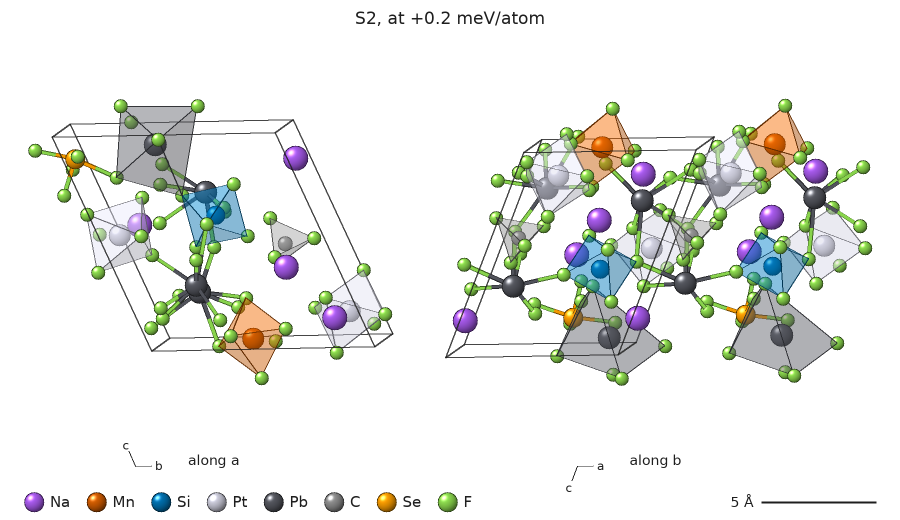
S2, at +0.2 meV/atom, seen along a (left) and along b (right), with its conventional cell outlined. Polyhedra are drawn round Mn, Si, Pt, Pb and C where four to nine neighbours enclose it, and the bonds of Na are left out.

S3, with 50 atoms in the cell that was calculated:
P1; a 7.894, b 9.909, c 10.567, α 112.0, β 103.9, γ 105.5
Na 0.774 0.864 0.802
Na 0.424 0.265 0.127
Na 0.806 0.628 0.372
Na 0.065 0.404 0.549
Mn 0.933 0.074 0.607
Si 0.651 0.441 0.528
Pt 0.604 0.593 0.003
Pt 0.860 0.233 0.113
Pb 0.082 0.516 0.943
Pb 0.491 0.205 0.681
Pb 0.535 0.985 0.289
Pb 0.058 0.969 0.218
C 0.306 0.692 0.427
Se 0.283 0.855 0.863
F 0.013 0.277 0.308
F 0.701 0.087 0.580
F 0.770 0.722 0.209
F 0.342 0.055 0.896
F 0.326 0.068 0.179
F 0.665 0.265 0.426
F 0.865 0.530 0.529
F 0.425 0.828 0.543
F 0.439 0.438 0.036
F 0.953 0.076 0.777
F 0.484 0.847 0.808
F 0.657 0.077 0.119
F 0.814 0.863 0.512
F 0.545 0.443 0.371
F 0.139 0.700 0.378
F 0.756 0.387 0.190
F 0.158 0.765 0.127
F 0.440 0.704 0.044
F 0.757 0.427 0.682
F 0.170 0.804 0.684
F 0.338 0.022 0.421
F 0.047 0.289 0.698
F 0.765 0.480 0.962
F 0.962 0.077 0.039
F 0.068 0.388 0.111
F 0.764 0.753 0.973
F 0.375 0.665 0.323
F 0.054 0.843 0.876
F 0.911 0.079 0.432
F 0.439 0.336 0.522
F 0.177 0.621 0.783
F 0.713 0.182 0.915
F 0.441 0.463 0.798
F 0.646 0.612 0.628
F 0.161 0.064 0.623
F 0.281 0.578 0.463
Na has 5 or 6 F at 2.21–2.65 Å; Mn has 6 F at 1.76–1.84 Å; Si has 6 F at 1.64–1.72 Å; Pt has 6 F at 1.92–1.94 Å; Pb has 5 to 7 F at 2.29–2.79 Å (uncounted ones from 2.78); Se has 5 F at 1.69–1.99 Å; C has 4 F at 1.31–1.32 Å.
Volume 13.65 Å³/atom. Energy +0.4 meV/atom.
By those neighbours, the Na polyhedra share corners and edges with one another and form isolated groups; no two Mn share an anion; no two Si share an anion; no two Pt share an anion; the Pb polyhedra share corners and edges with one another and form isolated groups; no two Se share an anion; no two C share an anion. All the bonds between cations and anions together form a three-dimensional network.

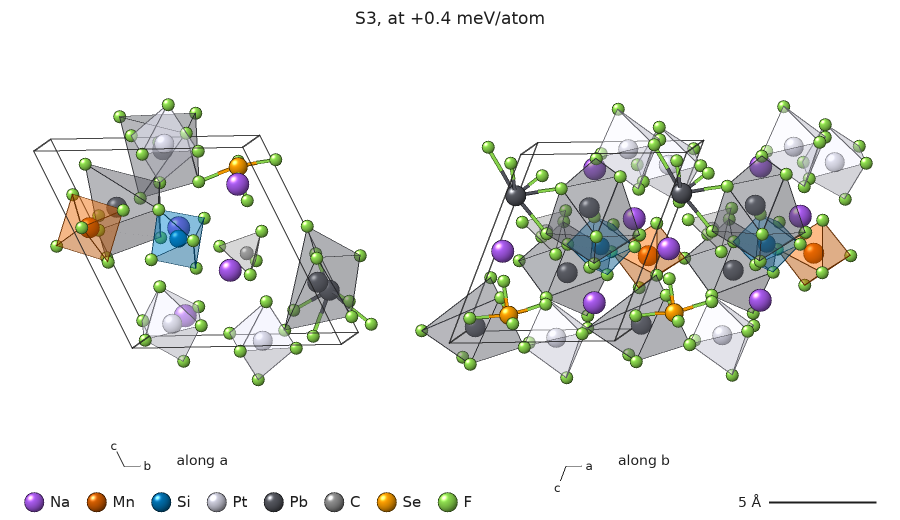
S3, at +0.4 meV/atom, seen along a (left) and along b (right), with its conventional cell outlined. Polyhedra are drawn round Mn, Si, Pt, Pb and C where four to nine neighbours enclose it, and the bonds of Na are left out.

S4, with 50 atoms in the cell that was calculated:
P1; a 7.667, b 9.749, c 10.731, α 111.6, β 103.0, γ 105.4
Na 0.827 0.875 0.830
Na 0.385 0.271 0.122
Na 0.776 0.629 0.348
Na 0.082 0.396 0.549
Mn 0.611 0.613 0.024
Si 0.938 0.079 0.612
Pt 0.643 0.455 0.538
Pt 0.879 0.244 0.119
Pb 0.073 0.554 0.952
Pb 0.497 0.205 0.693
Pb 0.541 0.983 0.293
Pb 0.068 0.991 0.240
C 0.287 0.704 0.431
Se 0.319 0.856 0.864
F 0.033 0.277 0.306
F 0.710 0.079 0.575
F 0.763 0.757 0.210
F 0.513 0.888 0.804
F 0.346 0.085 0.198
F 0.686 0.262 0.438
F 0.885 0.559 0.528
F 0.397 0.838 0.547
F 0.488 0.489 0.092
F 0.030 0.280 0.705
F 0.251 0.636 0.764
F 0.753 0.379 0.200
F 0.934 0.057 0.755
F 0.519 0.456 0.362
F 0.119 0.712 0.376
F 0.080 0.415 0.121
F 0.177 0.783 0.160
F 0.436 0.709 0.040
F 0.766 0.449 0.715
F 0.171 0.830 0.708
F 0.344 0.037 0.432
F 0.943 0.106 0.462
F 0.788 0.524 0.013
F 0.688 0.067 0.118
F 0.009 0.103 0.044
F 0.738 0.752 0.971
F 0.375 0.684 0.337
F 0.348 0.065 0.920
F 0.844 0.882 0.507
F 0.399 0.344 0.550
F 0.067 0.786 0.897
F 0.733 0.208 0.930
F 0.461 0.464 0.844
F 0.621 0.652 0.638
F 0.165 0.082 0.640
F 0.255 0.584 0.461
Na has 6 to 8 F at 2.21–2.73 Å; Mn has 6 F at 1.79–1.83 Å; Si has 6 F at 1.64–1.73 Å; Pt has 6 F at 1.90–1.96 Å; Pb has 6 or 7 F at 2.26–2.76 Å (uncounted ones from 2.77); Se has 5 F at 1.68–2.02 Å; C has 4 F at 1.31–1.32 Å.
Volume 13.41 Å³/atom. Energy +0.6 meV/atom.
By those neighbours, the Na polyhedra share corners and faces with one another and form isolated groups; no two Mn share an anion; no two Si share an anion; no two Pt share an anion; the Pb polyhedra share corners, edges and faces with one another and form chains; no two Se share an anion; no two C share an anion. All the bonds between cations and anions together form a three-dimensional network.

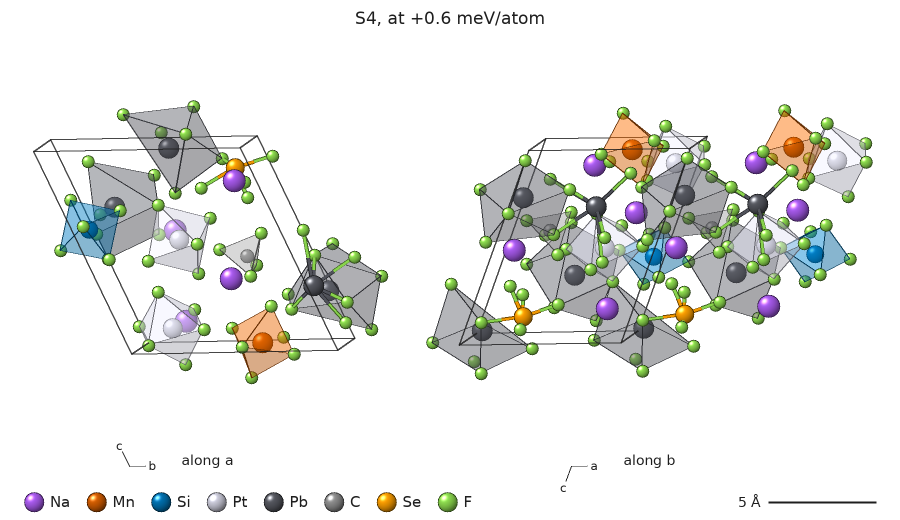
S4, at +0.6 meV/atom, seen along a (left) and along b (right), with its conventional cell outlined. Polyhedra are drawn round Mn, Si, Pt, Pb and C where four to nine neighbours enclose it, and the bonds of Na are left out.

S5, with 50 atoms in the cell that was calculated:
P1; a 7.727, b 9.997, c 10.448, α 111.2, β 104.1, γ 105.5
Na 0.997 0.896 0.785
Na 0.772 0.848 0.107
Na 0.578 0.732 0.359
Na 0.444 0.134 0.550
Mn 0.400 0.424 0.013
Si 0.667 0.529 0.604
Pt 0.889 0.089 0.529
Pt 0.240 0.883 0.116
Pb 0.849 0.422 0.934
Pb 0.195 0.485 0.684
Pb 0.748 0.299 0.275
Pb 0.164 0.248 0.210
C 0.126 0.718 0.421
Se 0.576 0.006 0.865
F 0.270 0.041 0.305
F 0.863 0.495 0.576
F 0.429 0.481 0.205
F 0.560 0.844 0.902
F 0.854 0.106 0.179
F 0.742 0.174 0.425
F 0.644 0.978 0.526
F 0.126 0.713 0.544
F 0.582 0.612 0.067
F 0.806 0.667 0.774
F 0.317 0.955 0.817
F 0.451 0.043 0.120
F 0.706 0.659 0.537
F 0.835 0.909 0.351
F 0.242 0.655 0.373
F 0.421 0.816 0.209
F 0.951 0.349 0.113
F 0.598 0.358 0.042
F 0.944 0.274 0.709
F 0.507 0.880 0.686
F 0.079 0.397 0.416
F 0.628 0.394 0.667
F 0.206 0.491 0.983
F 0.058 0.957 0.029
F 0.020 0.731 0.113
F 0.229 0.237 0.970
F 0.948 0.639 0.320
F 0.821 0.031 0.870
F 0.526 0.383 0.430
F 0.138 0.207 0.533
F 0.599 0.162 0.783
F 0.200 0.732 0.923
F 0.376 0.372 0.824
F 0.022 0.003 0.634
F 0.468 0.558 0.623
F 0.186 0.863 0.442
Na has 5 or 6 F at 2.20–2.63 Å (uncounted ones from 2.70); Mn has 6 F at 1.79–1.83 Å; Si has 6 F at 1.65–1.70 Å; Pt has 6 F at 1.90–1.95 Å; Pb has 6 or 7 F at 2.28–2.79 Å (uncounted ones from 2.76); Se has 5 F at 1.69–2.02 Å; C has 4 F at 1.31–1.32 Å.
Volume 13.42 Å³/atom. Energy +0.6 meV/atom.
By those neighbours, the Na polyhedra share corners with one another and form isolated groups; no two Mn share an anion; no two Si share an anion; no two Pt share an anion; the Pb polyhedra share corners and faces with one another and form sheets; no two Se share an anion; no two C share an anion. All the bonds between cations and anions together form a three-dimensional network.

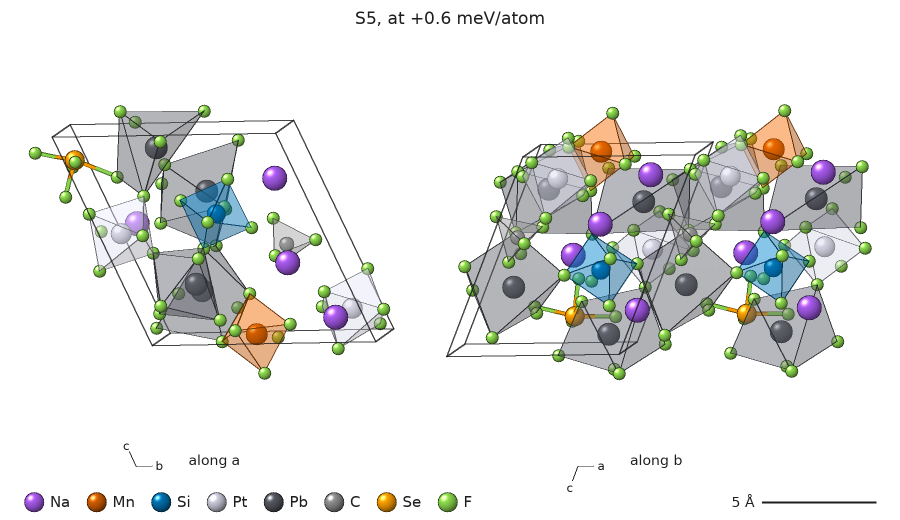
S5, at +0.6 meV/atom, seen along a (left) and along b (right), with its conventional cell outlined. Polyhedra are drawn round Mn, Si, Pt, Pb and C, and the bonds of Na are left out.

S6, with 50 atoms in the cell that was calculated:
P1; a 7.914, b 9.983, c 10.458, α 111.9, β 104.4, γ 105.5
Na 0.019 0.926 0.790
Na 0.782 0.851 0.112
Na 0.576 0.745 0.369
Na 0.482 0.134 0.548
Mn 0.673 0.533 0.609
Si 0.878 0.087 0.527
Pt 0.397 0.413 0.005
Pt 0.244 0.882 0.116
Pb 0.854 0.419 0.937
Pb 0.188 0.476 0.684
Pb 0.752 0.293 0.284
Pb 0.165 0.253 0.219
C 0.119 0.727 0.423
Se 0.579 0.003 0.865
F 0.281 0.040 0.310
F 0.878 0.497 0.582
F 0.433 0.488 0.214
F 0.556 0.839 0.898
F 0.859 0.105 0.178
F 0.759 0.165 0.433
F 0.670 0.996 0.532
F 0.116 0.718 0.545
F 0.590 0.606 0.045
F 0.819 0.693 0.789
F 0.326 0.959 0.818
F 0.463 0.035 0.125
F 0.705 0.664 0.529
F 0.825 0.931 0.364
F 0.233 0.665 0.376
F 0.406 0.801 0.205
F 0.958 0.350 0.118
F 0.605 0.348 0.047
F 0.929 0.252 0.688
F 0.506 0.877 0.682
F 0.082 0.401 0.422
F 0.645 0.398 0.688
F 0.193 0.481 0.965
F 0.080 0.967 0.034
F 0.020 0.736 0.110
F 0.211 0.219 0.970
F 0.944 0.648 0.319
F 0.816 0.021 0.870
F 0.524 0.362 0.425
F 0.081 0.188 0.519
F 0.609 0.163 0.786
F 0.199 0.729 0.919
F 0.361 0.341 0.799
F 0.987 0.014 0.622
F 0.460 0.556 0.627
F 0.179 0.875 0.452
Na has 5 or 6 F at 2.22–2.64 Å; Mn has 6 F at 1.76–1.83 Å; Si has 6 F at 1.65–1.72 Å; Pt has 6 F at 1.91–1.94 Å; Pb has 6 or 7 F at 2.29–2.75 Å (uncounted ones from 2.76); Se has 4 F at 1.69–1.82 Å; C has 4 F at 1.31–1.32 Å.
Volume 13.60 Å³/atom. Energy +0.8 meV/atom.
By those neighbours, the Na polyhedra share corners with one another and form isolated groups; no two Mn share an anion; no two Si share an anion; no two Pt share an anion; the Pb polyhedra share corners and edges with one another and form chains; no two Se share an anion; no two C share an anion. All the bonds between cations and anions together form a three-dimensional network.

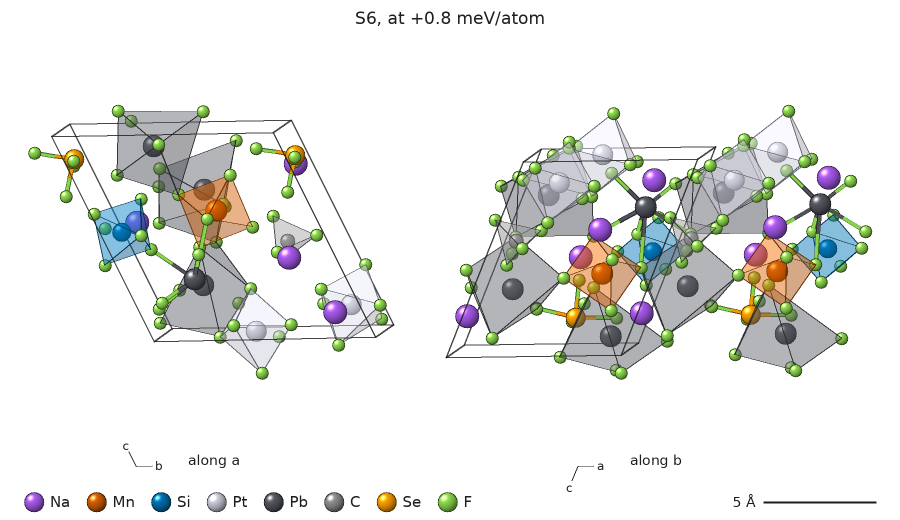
S6, at +0.8 meV/atom, seen along a (left) and along b (right), with its conventional cell outlined. Polyhedra are drawn round Mn, Si, Pt, Pb and C where four to nine neighbours enclose it, and the bonds of Na are left out.

S7, with 50 atoms in the cell that was calculated:
P1; a 7.977, b 10.019, c 10.289, α 112.0, β 104.6, γ 105.7
Na 0.009 0.917 0.781
Na 0.788 0.849 0.102
Na 0.580 0.755 0.380
Na 0.369 0.143 0.579
Mn 0.669 0.531 0.611
Si 0.891 0.092 0.527
Pt 0.399 0.420 0.006
Pt 0.243 0.885 0.120
Pb 0.851 0.416 0.924
Pb 0.189 0.490 0.688
Pb 0.746 0.288 0.278
Pb 0.161 0.255 0.217
C 0.109 0.715 0.414
Se 0.574 0.000 0.858
F 0.281 0.046 0.317
F 0.878 0.499 0.590
F 0.437 0.499 0.218
F 0.544 0.834 0.888
F 0.856 0.102 0.170
F 0.770 0.164 0.429
F 0.698 0.004 0.545
F 0.111 0.713 0.541
F 0.583 0.614 0.043
F 0.803 0.673 0.806
F 0.324 0.962 0.813
F 0.458 0.037 0.126
F 0.728 0.684 0.557
F 0.835 0.932 0.363
F 0.222 0.654 0.367
F 0.404 0.807 0.212
F 0.952 0.343 0.103
F 0.609 0.360 0.047
F 0.950 0.263 0.691
F 0.493 0.874 0.670
F 0.076 0.405 0.420
F 0.618 0.377 0.665
F 0.195 0.486 0.967
F 0.078 0.967 0.032
F 0.022 0.738 0.114
F 0.220 0.225 0.973
F 0.934 0.632 0.309
F 0.805 0.012 0.857
F 0.532 0.380 0.413
F 0.091 0.191 0.513
F 0.599 0.159 0.780
F 0.195 0.732 0.918
F 0.361 0.345 0.795
F 0.018 0.030 0.628
F 0.455 0.552 0.618
F 0.166 0.861 0.437
Na has 5 to 7 F at 2.18–2.69 Å (uncounted ones from 2.69); Mn has 6 F at 1.77–1.83 Å; Si has 6 F at 1.65–1.73 Å; Pt has 6 F at 1.91–1.94 Å; Pb has 5 to 7 F at 2.27–2.74 Å (uncounted ones from 2.76); Se has 5 F at 1.69–2.02 Å; C has 4 F at 1.31–1.32 Å.
Volume 13.48 Å³/atom. Energy +1.2 meV/atom.
By those neighbours, the Na polyhedra share corners with one another and form isolated groups; no two Mn share an anion; no two Si share an anion; no two Pt share an anion; the Pb polyhedra share corners and edges with one another and form chains; no two Se share an anion; no two C share an anion. All the bonds between cations and anions together form a three-dimensional network.

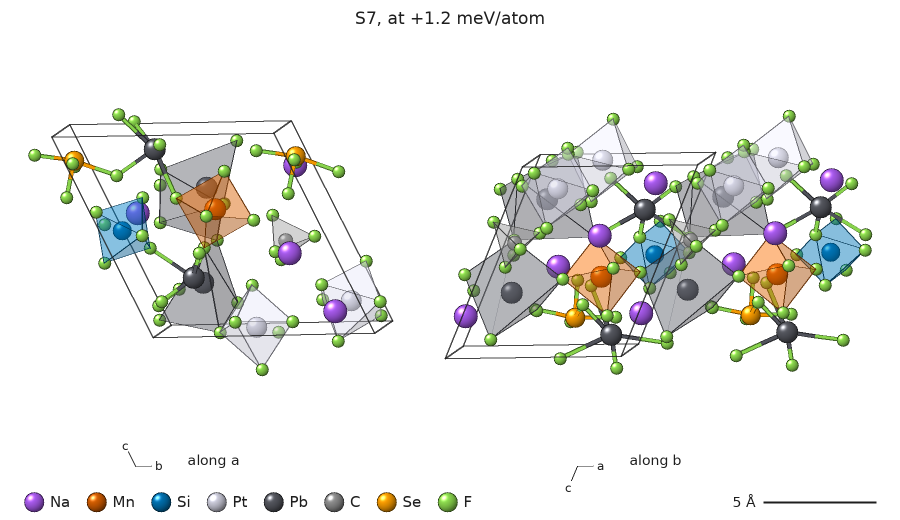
S7, at +1.2 meV/atom, seen along a (left) and along b (right), with its conventional cell outlined. Polyhedra are drawn round Mn, Si, Pt, Pb and C where four to nine neighbours enclose it, and the bonds of Na are left out.

S8, with 50 atoms in the cell that was calculated:
P1; a 8.014, b 10.042, c 10.227, α 111.9, β 104.6, γ 106.0
Na 0.016 0.924 0.778
Na 0.793 0.846 0.091
Na 0.587 0.755 0.376
Na 0.362 0.142 0.580
Mn 0.671 0.529 0.609
Si 0.900 0.094 0.524
Pt 0.402 0.423 0.006
Pt 0.244 0.886 0.119
Pb 0.854 0.415 0.919
Pb 0.194 0.494 0.687
Pb 0.747 0.285 0.274
Pb 0.162 0.255 0.216
C 0.111 0.712 0.409
Se 0.576 0.999 0.853
F 0.282 0.048 0.315
F 0.881 0.499 0.592
F 0.437 0.499 0.218
F 0.543 0.832 0.882
F 0.858 0.100 0.166
F 0.772 0.161 0.426
F 0.714 0.003 0.547
F 0.113 0.712 0.538
F 0.584 0.619 0.046
F 0.799 0.666 0.808
F 0.327 0.963 0.809
F 0.459 0.037 0.123
F 0.734 0.686 0.560
F 0.843 0.933 0.359
F 0.223 0.651 0.363
F 0.405 0.810 0.213
F 0.952 0.340 0.098
F 0.611 0.363 0.045
F 0.959 0.264 0.689
F 0.494 0.873 0.664
F 0.076 0.407 0.417
F 0.617 0.371 0.658
F 0.198 0.487 0.967
F 0.079 0.966 0.028
F 0.024 0.738 0.112
F 0.223 0.225 0.970
F 0.936 0.629 0.305
F 0.806 0.009 0.852
F 0.539 0.381 0.408
F 0.095 0.196 0.506
F 0.601 0.158 0.776
F 0.197 0.731 0.916
F 0.366 0.350 0.793
F 0.035 0.036 0.624
F 0.455 0.547 0.612
F 0.169 0.858 0.432
Na has 5 or 6 F at 2.18–2.64 Å; Mn has 6 F at 1.77–1.83 Å; Si has 6 F at 1.64–1.73 Å; Pt has 6 F at 1.91–1.95 Å; Pb has 5 to 7 F at 2.27–2.76 Å (uncounted ones from 2.76); Se has 5 F at 1.69–2.02 Å; C has 4 F at 1.31–1.32 Å.
Volume 13.46 Å³/atom. Energy +1.2 meV/atom.
By those neighbours, the Na polyhedra share corners with one another and form isolated groups and chains; no two Mn share an anion; no two Si share an anion; no two Pt share an anion; the Pb polyhedra share corners and edges with one another and form chains; no two Se share an anion; no two C share an anion. All the bonds between cations and anions together form a three-dimensional network.

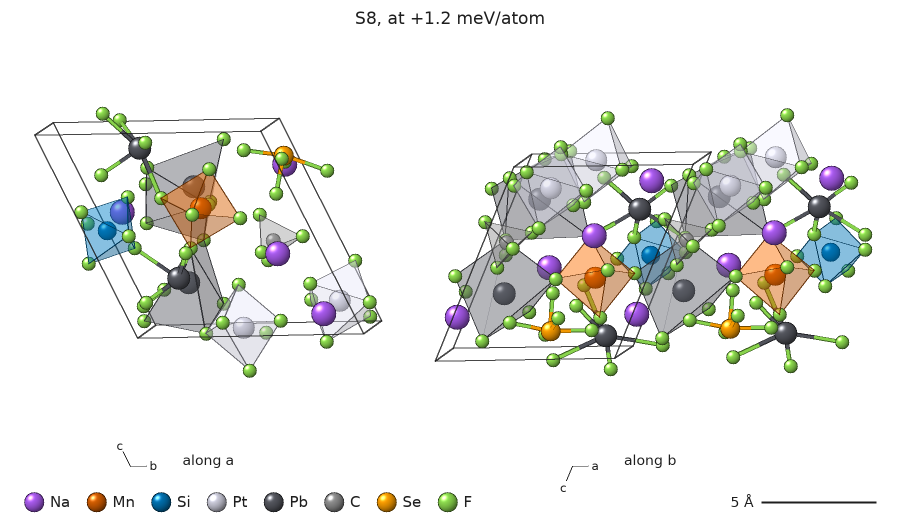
S8, at +1.2 meV/atom, seen along a (left) and along b (right), with its conventional cell outlined. Polyhedra are drawn round Mn, Si, Pt, Pb and C where four to nine neighbours enclose it, and the bonds of Na are left out.

S9, with 50 atoms in the cell that was calculated:
P1; a 7.851, b 10.019, c 10.273, α 111.7, β 98.8, γ 106.8
Na 0.044 0.409 0.548
Na 0.364 0.283 0.117
Na 0.715 0.847 0.823
Na 0.767 0.619 0.330
Mn 0.641 0.455 0.530
Si 0.562 0.605 0.025
Pt 0.939 0.078 0.597
Pt 0.864 0.262 0.105
Pb 0.500 0.203 0.664
Pb 0.016 0.524 0.954
Pb 0.511 0.001 0.257
Pb 0.035 0.955 0.215
C 0.294 0.675 0.429
Se 0.233 0.860 0.867
F 0.004 0.290 0.289
F 0.682 0.035 0.511
F 0.616 0.749 0.196
F 0.280 0.056 0.903
F 0.291 0.091 0.183
F 0.650 0.261 0.447
F 0.857 0.529 0.495
F 0.457 0.788 0.498
F 0.563 0.483 0.103
F 0.867 0.008 0.737
F 0.415 0.866 0.780
F 0.636 0.214 0.158
F 0.913 0.874 0.464
F 0.522 0.440 0.360
F 0.163 0.732 0.427
F 0.910 0.481 0.176
F 0.193 0.787 0.137
F 0.334 0.560 0.008
F 0.760 0.462 0.701
F 0.093 0.813 0.703
F 0.326 0.026 0.412
F 0.971 0.289 0.718
F 0.797 0.654 0.050
F 0.825 0.046 0.042
F 0.087 0.311 0.046
F 0.566 0.731 0.956
F 0.290 0.592 0.295
F 0.010 0.847 0.925
F 0.008 0.151 0.456
F 0.422 0.362 0.559
F 0.149 0.632 0.791
F 0.727 0.240 0.918
F 0.517 0.459 0.862
F 0.640 0.642 0.620
F 0.198 0.127 0.683
F 0.266 0.587 0.499
Na has 6 F at 2.16–2.59 Å; Mn has 6 F at 1.75–1.84 Å; Si has 6 F at 1.67–1.72 Å; Pt has 6 F at 1.91–1.94 Å; Pb has 4 to 8 F at 2.23–2.80 Å (uncounted ones from 2.72); Se has 5 F at 1.67–1.98 Å; C has 4 F at 1.31–1.32 Å.
Volume 13.74 Å³/atom. Energy +1.3 meV/atom.
By those neighbours, the Na polyhedra share corners and edges with one another and form isolated groups; no two Mn share an anion; no two Si share an anion; no two Pt share an anion; the Pb polyhedra share corners, edges and faces with one another and form chains; no two Se share an anion; no two C share an anion. All the bonds between cations and anions together form a three-dimensional network.

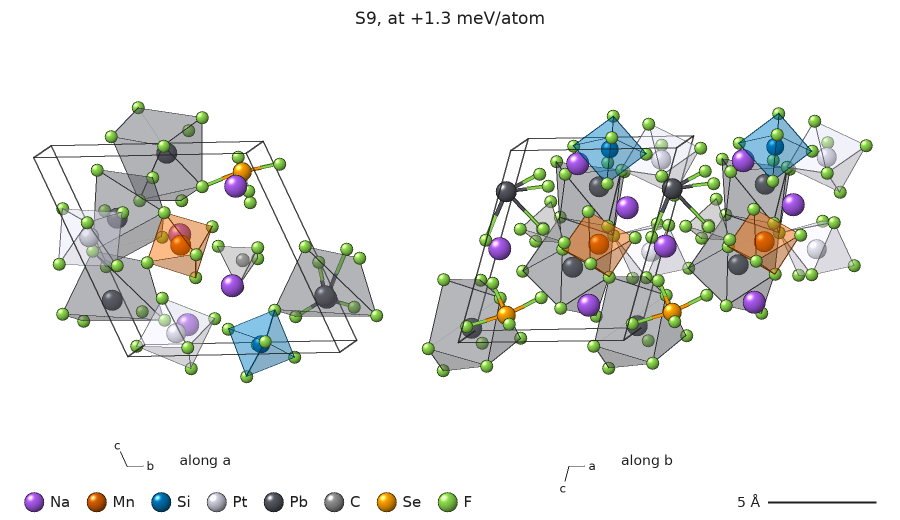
S9, at +1.3 meV/atom, seen along a (left) and along b (right), with its conventional cell outlined. Polyhedra are drawn round Mn, Si, Pt, Pb and C where four to nine neighbours enclose it, and the bonds of Na are left out.

S10, with 50 atoms in the cell that was calculated:
P1; a 7.643, b 9.782, c 10.745, α 111.9, β 102.6, γ 105.4
Na 0.820 0.852 0.825
Na 0.385 0.262 0.105
Na 0.773 0.606 0.319
Na 0.085 0.384 0.535
Mn 0.950 0.063 0.600
Si 0.615 0.598 0.012
Pt 0.888 0.228 0.101
Pt 0.654 0.450 0.524
Pb 0.078 0.545 0.940
Pb 0.520 0.201 0.674
Pb 0.548 0.972 0.277
Pb 0.079 0.981 0.226
C 0.282 0.689 0.417
Se 0.319 0.843 0.856
F 0.041 0.262 0.288
F 0.695 0.035 0.545
F 0.757 0.739 0.183
F 0.358 0.051 0.911
F 0.358 0.080 0.187
F 0.692 0.251 0.440
F 0.892 0.542 0.503
F 0.360 0.827 0.530
F 0.514 0.485 0.082
F 0.933 0.032 0.748
F 0.502 0.864 0.783
F 0.697 0.049 0.099
F 0.886 0.857 0.488
F 0.523 0.437 0.344
F 0.109 0.672 0.341
F 0.755 0.359 0.182
F 0.201 0.777 0.154
F 0.445 0.681 0.026
F 0.782 0.461 0.707
F 0.160 0.815 0.705
F 0.350 0.034 0.419
F 0.013 0.277 0.701
F 0.789 0.523 0.005
F 0.021 0.090 0.028
F 0.089 0.400 0.104
F 0.719 0.723 0.953
F 0.393 0.681 0.339
F 0.073 0.784 0.903
F 0.967 0.101 0.446
F 0.413 0.348 0.546
F 0.240 0.619 0.757
F 0.741 0.192 0.914
F 0.475 0.456 0.847
F 0.635 0.651 0.613
F 0.205 0.096 0.654
F 0.260 0.574 0.454
Na has 6 to 8 F at 2.20–2.71 Å; Mn has 6 F at 1.76–1.85 Å; Si has 6 F at 1.66–1.71 Å; Pt has 6 F at 1.90–1.96 Å; Pb has 6 to 8 F at 2.26–2.76 Å (uncounted ones from 2.80); Se has 4 F at 1.68–1.89 Å; C has 4 F at 1.31–1.32 Å.
Volume 13.45 Å³/atom. Energy +1.6 meV/atom.
By those neighbours, the Na polyhedra share corners and faces with one another and form isolated groups; no two Mn share an anion; no two Si share an anion; no two Pt share an anion; the Pb polyhedra share corners, edges and faces with one another and form chains; no two Se share an anion; no two C share an anion. All the bonds between cations and anions together form a three-dimensional network.

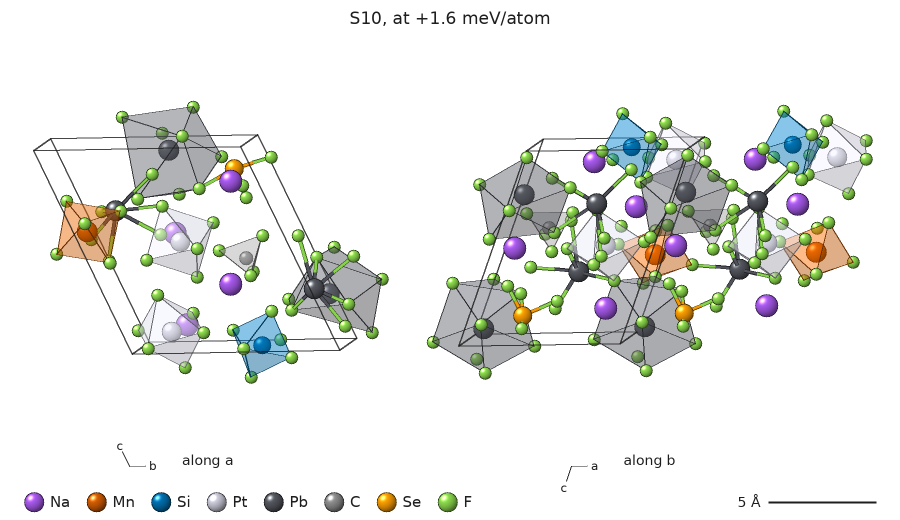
S10, at +1.6 meV/atom, seen along a (left) and along b (right), with its conventional cell outlined. Polyhedra are drawn round Mn, Si, Pt, Pb and C where four to nine neighbours enclose it, and the bonds of Na are left out.

S11, with 50 atoms in the cell that was calculated:
P1; a 7.822, b 9.786, c 10.878, α 107.2, β 106.3, γ 106.5
Na 0.052 0.948 0.818
Na 0.738 0.872 0.137
Na 0.545 0.738 0.346
Na 0.536 0.153 0.573
Mn 0.664 0.523 0.583
Si 0.885 0.069 0.520
Pt 0.252 0.892 0.149
Pt 0.395 0.416 0.991
Pb 0.179 0.445 0.648
Pb 0.868 0.466 0.952
Pb 0.729 0.305 0.288
Pb 0.140 0.253 0.207
C 0.159 0.740 0.468
Se 0.609 0.028 0.885
F 0.351 0.011 0.347
F 0.863 0.473 0.555
F 0.420 0.490 0.184
F 0.547 0.857 0.917
F 0.819 0.124 0.171
F 0.769 0.146 0.415
F 0.670 0.975 0.519
F 0.164 0.715 0.582
F 0.602 0.605 0.024
F 0.829 0.700 0.726
F 0.354 0.994 0.817
F 0.402 0.077 0.133
F 0.663 0.614 0.463
F 0.842 0.919 0.375
F 0.281 0.691 0.423
F 0.462 0.824 0.174
F 0.972 0.379 0.118
F 0.601 0.347 0.045
F 0.924 0.230 0.657
F 0.561 0.912 0.719
F 0.072 0.388 0.403
F 0.663 0.418 0.695
F 0.189 0.486 0.933
F 0.037 0.956 0.126
F 0.101 0.711 0.166
F 0.200 0.226 0.965
F 0.982 0.660 0.370
F 0.857 0.032 0.919
F 0.497 0.336 0.434
F 0.099 0.175 0.517
F 0.673 0.195 0.809
F 0.145 0.777 0.949
F 0.370 0.342 0.800
F 0.994 0.001 0.625
F 0.460 0.560 0.606
F 0.211 0.888 0.498
Na has 4 or 6 F at 2.20–2.63 Å (uncounted ones from 2.70); Mn has 6 F at 1.76–1.84 Å; Si has 6 F at 1.64–1.73 Å; Pt has 6 F at 1.92–1.94 Å; Pb has 4 to 6 F at 2.26–2.69 Å (uncounted ones from 2.74); Se has 4 F at 1.69–1.86 Å; C has 4 F at 1.30–1.32 Å.
Volume 13.99 Å³/atom. Energy +1.6 meV/atom.
By those neighbours, the Na polyhedra share corners and edges with one another and form isolated groups; no two Mn share an anion; no two Si share an anion; no two Pt share an anion; the Pb polyhedra share corners and edges with one another and form isolated groups; no two Se share an anion; no two C share an anion. All the bonds between cations and anions together form a three-dimensional network.

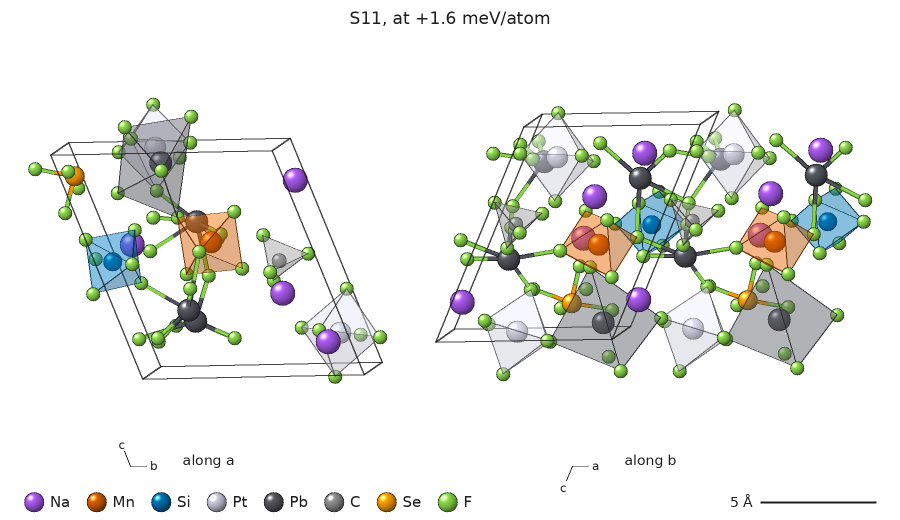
S11, at +1.6 meV/atom, seen along a (left) and along b (right), with its conventional cell outlined. Polyhedra are drawn round Mn, Si, Pt, Pb and C where four to nine neighbours enclose it, and the bonds of Na are left out.

S12, with 50 atoms in the cell that was calculated:
P1; a 7.686, b 9.921, c 10.653, α 112.2, β 102.3, γ 106.2
Na 0.786 0.862 0.819
Na 0.386 0.262 0.107
Na 0.767 0.608 0.325
Na 0.074 0.389 0.536
Mn 0.929 0.061 0.593
Si 0.610 0.594 0.007
Pt 0.878 0.232 0.106
Pt 0.640 0.441 0.521
Pb 0.074 0.521 0.936
Pb 0.489 0.196 0.676
Pb 0.539 0.972 0.274
Pb 0.066 0.972 0.212
C 0.283 0.698 0.417
Se 0.290 0.850 0.859
F 0.031 0.266 0.294
F 0.693 0.073 0.561
F 0.758 0.729 0.182
F 0.341 0.053 0.901
F 0.348 0.074 0.178
F 0.685 0.251 0.421
F 0.879 0.545 0.506
F 0.391 0.831 0.535
F 0.504 0.475 0.072
F 0.925 0.044 0.750
F 0.485 0.857 0.791
F 0.687 0.052 0.100
F 0.810 0.851 0.481
F 0.511 0.440 0.346
F 0.116 0.703 0.359
F 0.747 0.361 0.187
F 0.178 0.769 0.128
F 0.444 0.676 0.029
F 0.768 0.438 0.699
F 0.156 0.809 0.692
F 0.336 0.023 0.409
F 0.045 0.277 0.696
F 0.775 0.513 0.991
F 0.011 0.097 0.031
F 0.080 0.406 0.112
F 0.718 0.723 0.954
F 0.374 0.680 0.323
F 0.055 0.823 0.891
F 0.935 0.085 0.430
F 0.397 0.330 0.536
F 0.193 0.618 0.770
F 0.732 0.194 0.916
F 0.462 0.458 0.838
F 0.614 0.633 0.623
F 0.163 0.051 0.618
F 0.249 0.579 0.447
Na has 6 to 8 F at 2.20–2.70 Å; Mn has 6 F at 1.76–1.84 Å; Si has 6 F at 1.67–1.71 Å; Pt has 6 F at 1.90–1.96 Å; Pb has 6 or 7 F at 2.28–2.73 Å (uncounted ones from 2.79); Se has 5 F at 1.68–1.96 Å; C has 4 F at 1.31–1.32 Å.
Volume 13.48 Å³/atom. Energy +1.6 meV/atom.
By those neighbours, the Na polyhedra share corners and faces with one another and form isolated groups; no two Mn share an anion; no two Si share an anion; no two Pt share an anion; the Pb polyhedra share corners, edges and faces with one another and form chains; no two Se share an anion; no two C share an anion. All the bonds between cations and anions together form a three-dimensional network.

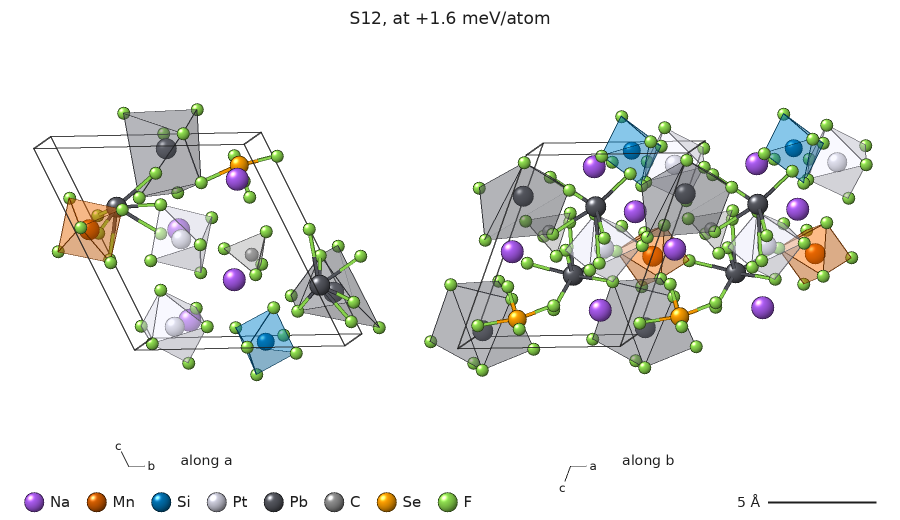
S12, at +1.6 meV/atom, seen along a (left) and along b (right), with its conventional cell outlined. Polyhedra are drawn round Mn, Si, Pt, Pb and C where four to nine neighbours enclose it, and the bonds of Na are left out.

S13, with 50 atoms in the cell that was calculated:
P1; a 7.734, b 10.085, c 10.423, α 111.4, β 104.2, γ 105.4
Na 0.987 0.891 0.774
Na 0.763 0.845 0.104
Na 0.577 0.734 0.353
Na 0.434 0.123 0.545
Mn 0.663 0.529 0.600
Si 0.403 0.436 0.019
Pt 0.890 0.091 0.530
Pt 0.232 0.883 0.115
Pb 0.843 0.420 0.929
Pb 0.193 0.484 0.686
Pb 0.746 0.293 0.270
Pb 0.159 0.246 0.201
C 0.123 0.713 0.416
Se 0.572 0.006 0.864
F 0.255 0.043 0.301
F 0.870 0.490 0.572
F 0.428 0.485 0.198
F 0.558 0.843 0.896
F 0.852 0.101 0.174
F 0.741 0.174 0.425
F 0.646 0.979 0.527
F 0.122 0.711 0.541
F 0.559 0.618 0.075
F 0.811 0.671 0.787
F 0.314 0.953 0.819
F 0.454 0.035 0.123
F 0.719 0.674 0.539
F 0.836 0.912 0.351
F 0.240 0.650 0.372
F 0.399 0.816 0.219
F 0.937 0.340 0.104
F 0.600 0.387 0.048
F 0.943 0.274 0.711
F 0.499 0.884 0.682
F 0.075 0.390 0.409
F 0.612 0.383 0.664
F 0.212 0.487 0.989
F 0.063 0.959 0.019
F 0.004 0.736 0.107
F 0.258 0.257 0.971
F 0.945 0.633 0.313
F 0.815 0.029 0.864
F 0.512 0.377 0.411
F 0.140 0.211 0.537
F 0.593 0.165 0.786
F 0.201 0.728 0.926
F 0.386 0.392 0.842
F 0.027 0.007 0.635
F 0.454 0.566 0.621
F 0.182 0.856 0.436
Na has 5 or 6 F at 2.19–2.64 Å (uncounted ones from 2.65); Mn has 6 F at 1.77–1.82 Å; Si has 6 F at 1.67–1.72 Å; Pt has 6 F at 1.90–1.95 Å; Pb has 6 or 7 F at 2.28–2.76 Å (uncounted ones from 2.76); Se has 4 F at 1.69–1.83 Å; C has 4 F at 1.31–1.32 Å.
Volume 13.49 Å³/atom. Energy +1.6 meV/atom.
By those neighbours, the Na polyhedra share corners with one another and form isolated groups; no two Mn share an anion; no two Si share an anion; no two Pt share an anion; the Pb polyhedra share corners and faces with one another and form sheets; no two Se share an anion; no two C share an anion. All the bonds between cations and anions together form a three-dimensional network.

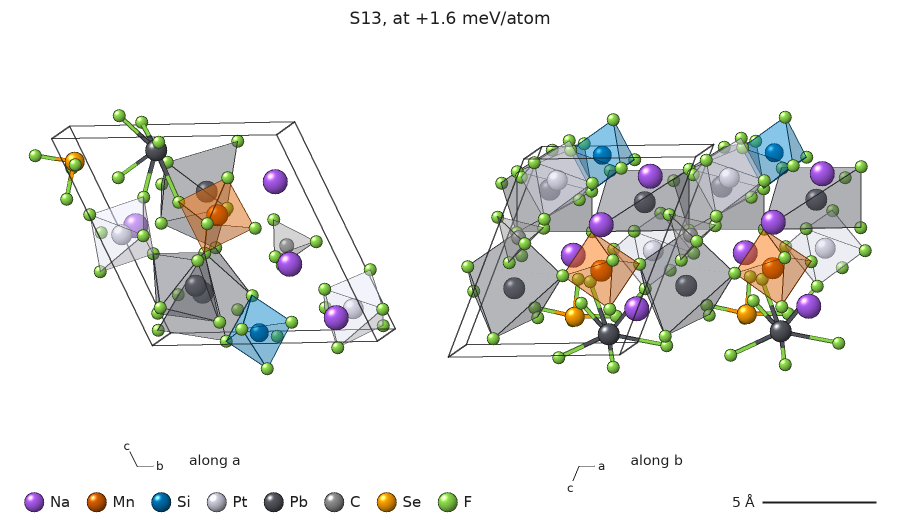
S13, at +1.6 meV/atom, seen along a (left) and along b (right), with its conventional cell outlined. Polyhedra are drawn round Mn, Si, Pt, Pb and C where four to nine neighbours enclose it, and the bonds of Na are left out.

S82, with 50 atoms in the cell that was calculated:
P1; a 9.145, b 9.641, c 9.960, α 64.3, β 62.9, γ 72.0
Na 0.400 0.322 0.141
Na 0.868 0.762 0.444
Na 0.163 0.662 0.827
Na 0.306 0.827 0.076
Mn 0.485 0.836 0.367
Si 0.081 0.576 0.205
Pt 0.696 0.769 0.826
Pt 0.000 0.136 0.177
Pb 0.085 0.073 0.518
Pb 0.537 0.101 0.500
Pb 0.854 0.012 0.971
Pb 0.720 0.493 0.214
C 0.166 0.439 0.626
Se 0.623 0.357 0.718
F 0.116 0.045 0.011
F 0.602 0.339 0.547
F 0.561 0.642 0.036
F 0.827 0.899 0.616
F 0.293 0.431 0.495
F 0.034 0.912 0.778
F 0.875 0.227 0.345
F 0.625 0.321 0.913
F 0.146 0.396 0.306
F 0.581 0.832 0.495
F 0.397 0.853 0.235
F 0.020 0.763 0.095
F 0.129 0.654 0.298
F 0.284 0.835 0.533
F 0.197 0.216 0.118
F 0.425 0.467 0.771
F 0.074 0.946 0.322
F 0.513 0.632 0.431
F 0.456 0.051 0.306
F 0.271 0.590 0.057
F 0.199 0.341 0.753
F 0.034 0.409 0.629
F 0.494 0.886 0.793
F 0.720 0.633 0.721
F 0.678 0.909 0.928
F 0.884 0.649 0.883
F 0.807 0.040 0.249
F 0.826 0.196 0.697
F 0.910 0.323 0.042
F 0.525 0.197 0.821
F 0.136 0.582 0.628
F 0.553 0.322 0.272
F 0.029 0.513 0.102
F 0.689 0.832 0.212
F 0.888 0.567 0.347
F 0.262 0.129 0.583
Na has 6 or 7 F at 2.22–2.64 Å; Mn has 6 F at 1.76–1.86 Å; Si has 6 F at 1.67–1.73 Å; Pt has 6 F at 1.92–1.95 Å; Pb has 4 to 6 F at 2.23–2.69 Å (uncounted ones from 2.68); Se has 5 F at 1.69–2.01 Å; C has 4 F at 1.31–1.33 Å.
Volume 13.95 Å³/atom. Energy +5.2 meV/atom.
By those neighbours, the Na polyhedra share corners with one another and form isolated groups; no two Mn share an anion; no two Si share an anion; no two Pt share an anion; the Pb polyhedra share corners and edges with one another and form isolated groups; no two Se share an anion; no two C share an anion. All the bonds between cations and anions together form a three-dimensional network.

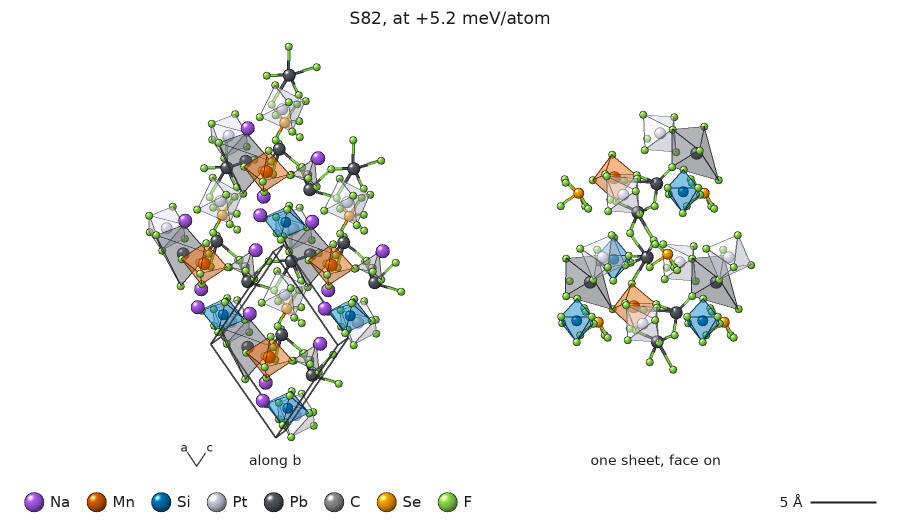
S82, at +5.2 meV/atom, seen along b (left) and as one sheet, face on (right), with its conventional cell outlined. Polyhedra are drawn round Mn, Si, Pt, Pb and C where four to nine neighbours enclose it, and the bonds of Na are left out.

S87, with 50 atoms in the cell that was calculated:
P1; a 9.368, b 9.699, c 9.783, α 99.0, β 118.0, γ 107.3
Na 0.455 0.417 0.892
Na 0.701 0.773 0.561
Na 0.030 0.680 0.183
Na 0.625 0.855 0.918
Mn 0.140 0.833 0.624
Si 0.720 0.592 0.801
Pt 0.476 0.770 0.168
Pt 0.838 0.147 0.832
Pb 0.401 0.085 0.494
Pb 0.967 0.101 0.498
Pb 0.185 0.020 0.026
Pb 0.050 0.498 0.778
C 0.212 0.453 0.379
Se 0.648 0.357 0.281
F 0.904 0.062 0.006
F 0.845 0.343 0.449
F 0.393 0.634 0.952
F 0.563 0.903 0.384
F 0.224 0.443 0.515
F 0.200 0.924 0.224
F 0.778 0.233 0.656
F 0.446 0.322 0.085
F 0.557 0.415 0.720
F 0.918 0.825 0.493
F 0.360 0.854 0.756
F 0.887 0.775 0.890
F 0.576 0.664 0.701
F 0.175 0.842 0.457
F 0.720 0.234 0.907
F 0.774 0.461 0.215
F 0.621 0.959 0.698
F 0.057 0.630 0.553
F 0.218 0.045 0.691
F 0.700 0.632 0.964
F 0.048 0.366 0.252
F 0.324 0.409 0.360
F 0.702 0.883 0.196
F 0.558 0.634 0.274
F 0.393 0.909 0.066
F 0.240 0.655 0.118
F 0.943 0.043 0.743
F 0.472 0.200 0.312
F 0.057 0.333 0.959
F 0.631 0.194 0.171
F 0.253 0.598 0.386
F 0.159 0.327 0.722
F 0.876 0.532 0.909
F 0.094 0.819 0.781
F 0.750 0.558 0.644
F 0.164 0.140 0.422
Na has 5 to 7 F at 2.23–2.64 Å; Mn has 6 F at 1.76–1.85 Å; Si has 6 F at 1.67–1.71 Å; Pt has 6 F at 1.90–1.97 Å; Pb has 4 to 7 F at 2.24–2.73 Å (uncounted ones from 2.71); Se has 4 F at 1.69–1.87 Å; C has 4 F at 1.31–1.33 Å.
Volume 14.03 Å³/atom. Energy +5.3 meV/atom.
By those neighbours, the Na polyhedra share corners and edges with one another and form isolated groups; no two Mn share an anion; no two Si share an anion; no two Pt share an anion; the Pb polyhedra share corners and edges with one another and form isolated groups; no two Se share an anion; no two C share an anion. All the bonds between cations and anions together form a three-dimensional network.

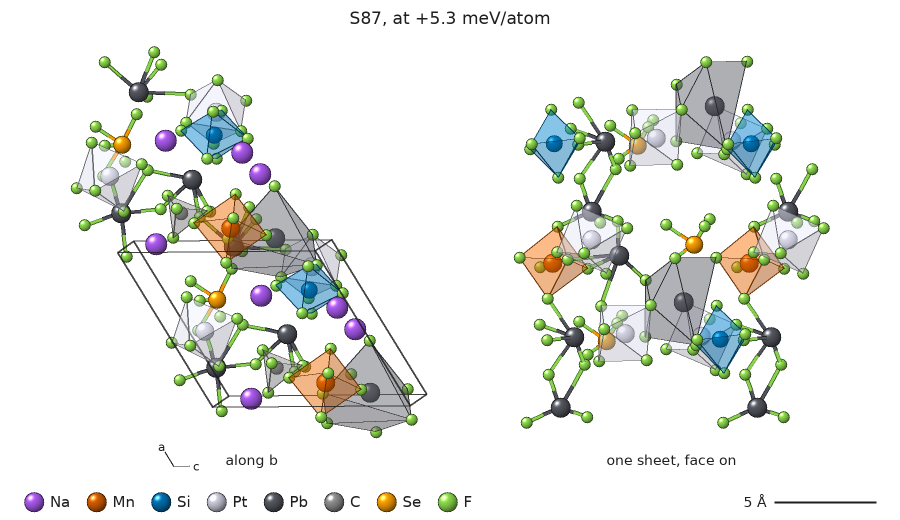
S87, at +5.3 meV/atom, seen along b (left) and as one sheet, face on (right), with its conventional cell outlined. Polyhedra are drawn round Mn, Si, Pt, Pb and C where four to nine neighbours enclose it, and the bonds of Na are left out.

S101, with 50 atoms in the cell that was calculated:
P1; a 7.764, b 10.311, c 10.418, α 82.5, β 69.2, γ 70.6
Na 0.259 0.228 0.731
Na 0.241 0.150 0.350
Na 0.739 0.851 0.653
Na 0.474 0.500 0.499
Mn 0.975 0.496 0.502
Si 0.467 0.006 0.996
Pt 0.248 0.889 0.602
Pt 0.738 0.103 0.404
Pb 0.676 0.796 0.287
Pb 0.789 0.233 0.709
Pb 0.217 0.719 0.265
Pb 0.011 0.996 0.995
C 0.818 0.470 0.063
Se 0.368 0.533 0.870
F 0.319 0.905 0.086
F 0.040 0.365 0.625
F 0.606 0.105 0.908
F 0.914 0.627 0.375
F 0.896 0.481 0.153
F 0.528 0.835 0.544
F 0.687 0.407 0.120
F 0.969 0.941 0.667
F 0.928 0.149 0.452
F 0.120 0.610 0.904
F 0.555 0.056 0.347
F 0.313 0.405 0.978
F 0.386 0.411 0.733
F 0.987 0.799 0.144
F 0.515 0.636 0.307
F 0.975 0.175 0.839
F 0.202 0.535 0.451
F 0.291 0.093 0.926
F 0.638 0.916 0.067
F 0.747 0.461 0.548
F 0.273 0.697 0.613
F 0.086 0.371 0.371
F 0.360 0.112 0.127
F 0.242 0.875 0.789
F 0.887 0.116 0.213
F 0.567 0.896 0.869
F 0.867 0.627 0.629
F 0.590 0.292 0.407
F 0.221 0.083 0.586
F 0.955 0.399 0.958
F 0.266 0.900 0.410
F 0.738 0.594 0.021
F 0.595 0.091 0.598
F 0.633 0.419 0.857
F 0.879 0.907 0.408
F 0.355 0.612 0.020
Na has 6 F at 2.18–2.53 Å; Mn has 6 F at 1.78–1.84 Å; Si has 6 F at 1.65–1.74 Å; Pt has 6 F at 1.90–1.96 Å; Pb has 5 to 8 F at 2.21–2.73 Å (uncounted ones from 2.71); Se has 5 F at 1.68–1.96 Å; C has 4 F at 1.31–1.32 Å.
Volume 14.70 Å³/atom. Energy +5.8 meV/atom.
By those neighbours, the Na polyhedra share corners with one another and form isolated groups; no two Mn share an anion; no two Si share an anion; no two Pt share an anion; the Pb polyhedra share corners and edges with one another and form chains; no two Se share an anion; no two C share an anion. All the bonds between cations and anions together form isolated groups and a three-dimensional network.

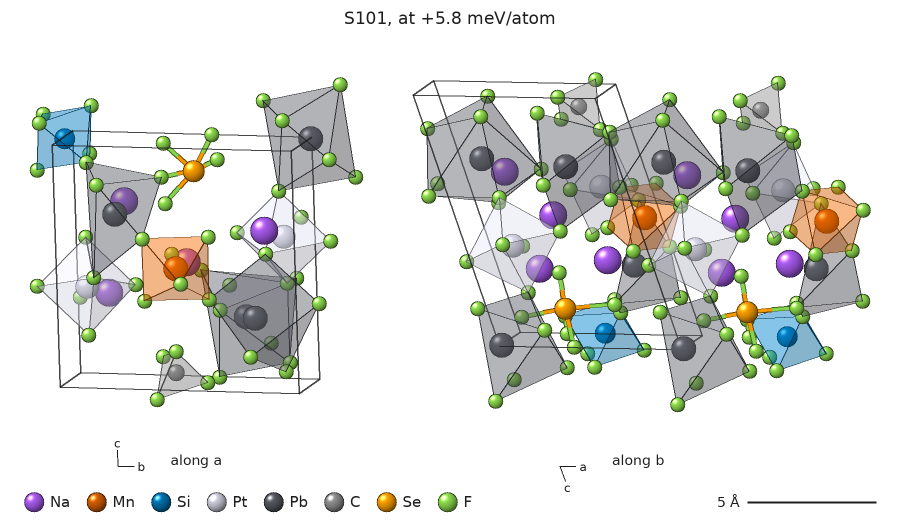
S101, at +5.8 meV/atom, seen along a (left) and along b (right), with its conventional cell outlined. Polyhedra are drawn round Mn, Si, Pt, Pb and C, and the bonds of Na are left out.

S202, with 50 atoms in the cell that was calculated:
P1; a 7.718, b 10.471, c 10.653, α 79.2, β 69.1, γ 69.2
Na 0.783 0.729 0.224
Na 0.754 0.661 0.842
Na 0.259 0.344 0.158
Na 0.992 0.997 0.027
Mn 0.007 0.497 0.499
Si 0.509 0.996 0.009
Pt 0.759 0.398 0.100
Pt 0.251 0.608 0.899
Pb 0.727 0.236 0.798
Pb 0.307 0.727 0.189
Pb 0.206 0.297 0.803
Pb 0.533 0.505 0.490
C 0.743 0.025 0.413
Se 0.172 0.967 0.643
F 0.556 0.885 0.136
F 0.852 0.394 0.603
F 0.464 0.111 0.875
F 0.160 0.599 0.397
F 0.199 0.891 0.507
F 0.479 0.452 0.149
F 0.423 0.900 0.616
F 0.041 0.340 0.056
F 0.067 0.558 0.850
F 0.891 0.069 0.338
F 0.439 0.658 0.942
F 0.808 0.906 0.474
F 0.514 0.306 0.673
F 0.999 0.836 0.193
F 0.488 0.687 0.348
F 0.081 0.114 0.811
F 0.819 0.584 0.419
F 0.729 0.022 0.963
F 0.290 0.973 0.046
F 0.195 0.408 0.579
F 0.730 0.376 0.290
F 0.891 0.617 0.626
F 0.611 0.870 0.905
F 0.780 0.211 0.096
F 0.107 0.798 0.889
F 0.408 0.128 0.104
F 0.120 0.375 0.374
F 0.388 0.624 0.708
F 0.796 0.420 0.908
F 0.905 0.063 0.643
F 0.734 0.589 0.093
F 0.213 0.108 0.551
F 0.388 0.411 0.916
F 0.622 0.115 0.502
F 0.121 0.587 0.090
F 0.649 0.013 0.336
Na has 6 F at 2.18–2.60 Å; Mn has 6 F at 1.78–1.83 Å; Si has 6 F at 1.66–1.74 Å; Pt has 6 F at 1.91–1.96 Å; Pb has 4 to 8 F at 2.20–2.72 Å (uncounted ones from 2.72); Se has 4 F at 1.68–1.94 Å; C has 4 F at 1.31–1.32 Å.
Volume 15.00 Å³/atom. Energy +7.6 meV/atom.
By those neighbours, the Na polyhedra share corners with one another and form isolated groups; no two Mn share an anion; no two Si share an anion; no two Pt share an anion; the Pb polyhedra share corners and edges with one another and form chains; no two Se share an anion; no two C share an anion. All the bonds between cations and anions together form isolated groups and a three-dimensional network.

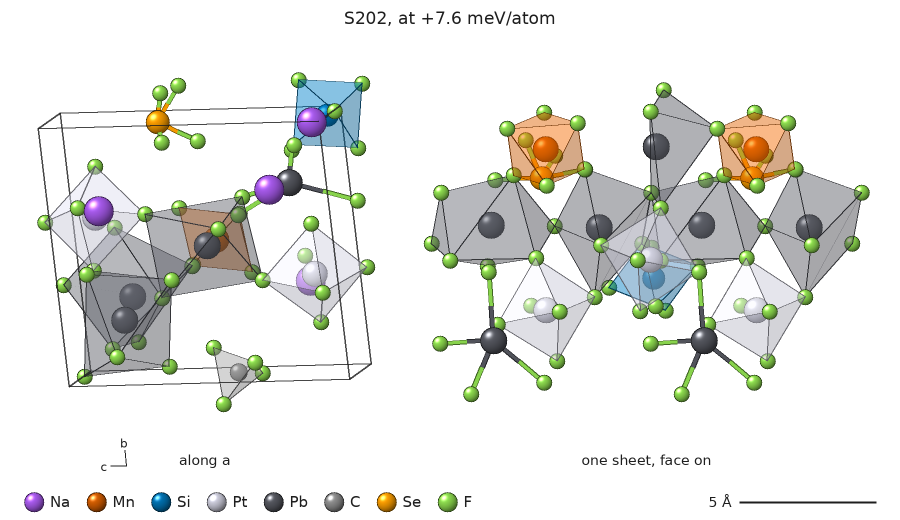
S202, at +7.6 meV/atom, seen along a (left) and as one sheet, face on (right), with its conventional cell outlined. Polyhedra are drawn round Mn, Si, Pt, Pb and C where four to nine neighbours enclose it, and the bonds of Na are left out.

The lowest state's formation energy from the elements is -2.287 eV per atom. It lies at +33.6 meV/atom against the lowest mixture of the competing phases that were tried.
